# Powder patterns and thermal motion: Na4Li4In5Cu5P6, polymorph S4

DFT here is VASP in r²SCAN+rVV10.

The nominal charges in Na4Li4In5Cu5P6 are Na +1, Li +1, In +1, Cu +1 and P -3.

The phonons here are calculated in the learned interatomic potential that was used for the structure search.

A powder pattern is how a laboratory would recognise the phase. The lines' places follow from the cell by Bragg's law, λ = 2d sin θ, and their strengths from the structure factor F = Σ f·exp(−2π² g·U·g)·exp(2πi g·r), summed over the atoms. Here g is the reciprocal vector of length 1/d, r an atom's place, U its tensor of mean square displacements, and f its scattering strength. For X-rays f starts at the atomic number and falls with sin θ/λ, and for neutrons it's a fixed length, which doesn't grow with the atomic number. Both come from standard tables for neutral, natural atoms. The wavelength is set to λ = 1.5406 Å (copper Kα₁) throughout.

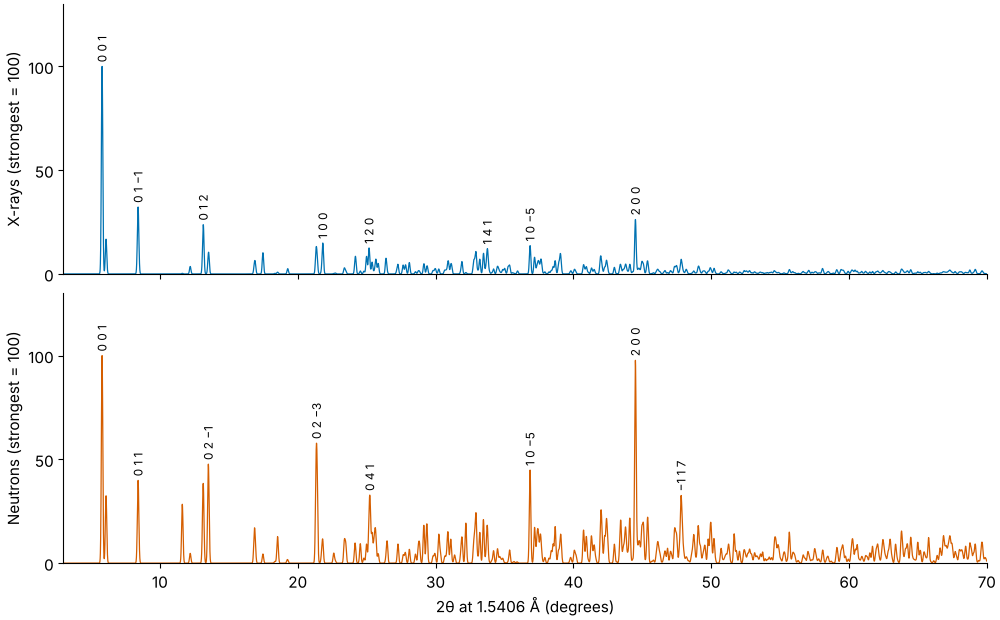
The calculated powder pattern of S4, for X-rays (top) and neutrons (bottom). Lines are given a full width of 0.12°, and some strong peaks are labelled, in the conventional cell of S4, by the reflection that adds the most at their top.

## Polymorph S4

DFT's static cell, in P1, has a = 4.046, b = 14.422 and c = 15.103 Å, with α = 90.2°, β = 90.1° and γ = 90.6°. The thermal strain comes from the learned potential's phonons in twelve strained cells. To first order it is the elastic compliance times Σ E·γ/V, where E is a mode's energy with its zero-point part, γ its Grüneisen tensor and V the volume. At 300 K that gives 0.54%, 0.53% and 0.72% along a, b and c. The cell then has a = 4.068, b = 14.499 and c = 15.212 Å, with α = 90.2°, β = 90.0° and γ = 90.5°, which is 1.8% larger in volume. The fractional coordinates are left as DFT's.

### Thermal motion

An atom of mass m has U = Σ E·e·e*/(m·ω²), averaged over the mesh's wave vectors and summed over the branches, where E is a mode's energy with its zero-point part and e the atom's part of its eigenvector. These come from the learned potential's harmonic phonons, on a mesh of 16×4×4. A finite mesh misses a little of the longest waves' motion. At 300 K the distinct sites have the following, in Å², with B = 8π²U for the mean.

| Element and Wyckoff letter | x | y | z | Least U | Middle | Greatest | Mean U | B |
| --- | --- | --- | --- | --- | --- | --- | --- | --- |
| Li a | 0.4974 | 0.2055 | 0.6327 | 0.0150 | 0.0182 | 0.0320 | 0.0217 | 1.72 |
| Li a | 0.9862 | 0.1451 | 0.1407 | 0.0119 | 0.0138 | 0.0180 | 0.0146 | 1.15 |
| Li a | 0.9967 | 0.4758 | 0.9099 | 0.0191 | 0.0203 | 0.0314 | 0.0236 | 1.86 |
| Li a | 0.9998 | 0.3686 | 0.4827 | 0.0150 | 0.0202 | 0.0274 | 0.0209 | 1.65 |
| Li a | 0.5071 | 0.6782 | 0.0470 | 0.0121 | 0.0135 | 0.0183 | 0.0147 | 1.16 |
| Li a | 0.0198 | 0.8615 | 0.2141 | 0.0132 | 0.0138 | 0.0184 | 0.0151 | 1.19 |
| Li a | 0.0128 | 0.8504 | 0.5081 | 0.0150 | 0.0303 | 0.0401 | 0.0285 | 2.25 |
| Li a | 0.0188 | 0.6951 | 0.9323 | 0.0144 | 0.0158 | 0.0287 | 0.0196 | 1.55 |
| Na a | 0.9943 | 0.1707 | 0.3346 | 0.0145 | 0.0171 | 0.0224 | 0.0180 | 1.42 |
| Na a | 0.4873 | 0.0194 | 0.2329 | 0.0119 | 0.0155 | 0.0180 | 0.0151 | 1.19 |
| Na a | 0.5025 | 0.0471 | 0.4795 | 0.0132 | 0.0181 | 0.0201 | 0.0172 | 1.35 |
| Na a | 0.9949 | 0.3675 | 0.1276 | 0.0199 | 0.0235 | 0.0289 | 0.0241 | 1.90 |
| Na a | 0.0053 | 0.6613 | 0.3411 | 0.0161 | 0.0175 | 0.0183 | 0.0173 | 1.37 |
| Na a | 0.5025 | 0.5450 | 0.2044 | 0.0134 | 0.0166 | 0.0207 | 0.0169 | 1.33 |
| Na a | 0.5028 | 0.5220 | 0.4585 | 0.0142 | 0.0164 | 0.0182 | 0.0163 | 1.28 |
| Na a | 0.0104 | 0.8521 | 0.7886 | 0.0133 | 0.0153 | 0.0185 | 0.0157 | 1.24 |
| P a | 0.9513 | 0.9792 | 0.0958 | 0.0068 | 0.0084 | 0.0097 | 0.0083 | 0.66 |
| P a | 0.4905 | 0.2174 | 0.1995 | 0.0073 | 0.0089 | 0.0124 | 0.0095 | 0.75 |
| P a | 0.0018 | 0.4564 | 0.3251 | 0.0075 | 0.0083 | 0.0130 | 0.0096 | 0.76 |
| P a | 0.4982 | 0.2499 | 0.4699 | 0.0066 | 0.0074 | 0.0181 | 0.0107 | 0.84 |
| P a | 0.9945 | 0.0892 | 0.6341 | 0.0082 | 0.0083 | 0.0125 | 0.0097 | 0.77 |
| P a | 0.4921 | 0.3684 | 0.9567 | 0.0065 | 0.0078 | 0.0127 | 0.0090 | 0.71 |
| P a | 0.0037 | 0.5728 | 0.0550 | 0.0060 | 0.0067 | 0.0120 | 0.0082 | 0.65 |
| P a | 0.5094 | 0.7512 | 0.2061 | 0.0062 | 0.0070 | 0.0090 | 0.0074 | 0.58 |
| P a | 0.0114 | 0.9550 | 0.3684 | 0.0071 | 0.0087 | 0.0111 | 0.0090 | 0.71 |
| P a | 0.5072 | 0.7171 | 0.4775 | 0.0074 | 0.0082 | 0.0107 | 0.0087 | 0.69 |
| P a | 0.0040 | 0.5204 | 0.5935 | 0.0093 | 0.0101 | 0.0103 | 0.0099 | 0.78 |
| P a | 0.5420 | 0.8120 | 0.9276 | 0.0076 | 0.0077 | 0.0099 | 0.0084 | 0.66 |
| Cu a | 0.9877 | 0.2857 | 0.9343 | 0.0077 | 0.0125 | 0.0208 | 0.0137 | 1.08 |
| Cu a | 0.5007 | 0.5100 | 0.0182 | 0.0079 | 0.0082 | 0.0179 | 0.0113 | 0.89 |
| Cu a | 0.9973 | 0.1971 | 0.5223 | 0.0084 | 0.0102 | 0.0145 | 0.0111 | 0.87 |
| Cu a | 0.9715 | 0.0868 | 0.9634 | 0.0085 | 0.0101 | 0.0138 | 0.0108 | 0.85 |
| Cu a | 0.0704 | 0.8802 | 0.9797 | 0.0090 | 0.0122 | 0.0412 | 0.0208 | 1.64 |
| Cu a | 0.5933 | 0.8473 | 0.0846 | 0.0088 | 0.0141 | 0.0295 | 0.0175 | 1.38 |
| Cu a | 0.4520 | 0.0154 | 0.0397 | 0.0079 | 0.0097 | 0.0144 | 0.0107 | 0.84 |
| Cu a | 0.0067 | 0.6974 | 0.1506 | 0.0085 | 0.0088 | 0.0183 | 0.0119 | 0.94 |
| Cu a | 0.0062 | 0.6732 | 0.5456 | 0.0105 | 0.0119 | 0.0174 | 0.0133 | 1.05 |
| Cu a | 0.5143 | 0.7076 | 0.8151 | 0.0107 | 0.0124 | 0.0234 | 0.0155 | 1.22 |
| In a | 0.4818 | 0.1998 | 0.0225 | 0.0081 | 0.0105 | 0.0108 | 0.0098 | 0.78 |
| In a | 0.4982 | 0.3459 | 0.3200 | 0.0080 | 0.0083 | 0.0097 | 0.0087 | 0.69 |
| In a | 0.4911 | 0.0022 | 0.8660 | 0.0087 | 0.0124 | 0.0163 | 0.0125 | 0.98 |
| In a | 0.4925 | 0.3104 | 0.7946 | 0.0098 | 0.0131 | 0.0192 | 0.0140 | 1.11 |
| In a | 0.9882 | 0.1584 | 0.7983 | 0.0091 | 0.0146 | 0.0194 | 0.0144 | 1.14 |
| In a | 0.4926 | 0.9784 | 0.6764 | 0.0083 | 0.0119 | 0.0130 | 0.0111 | 0.87 |
| In a | 0.5112 | 0.8439 | 0.3573 | 0.0075 | 0.0082 | 0.0089 | 0.0082 | 0.65 |
| In a | 0.0103 | 0.6325 | 0.7363 | 0.0085 | 0.0150 | 0.0218 | 0.0151 | 1.19 |
| In a | 0.5080 | 0.7753 | 0.6429 | 0.0081 | 0.0133 | 0.0163 | 0.0126 | 0.99 |
| In a | 0.5034 | 0.4689 | 0.6890 | 0.0097 | 0.0115 | 0.0510 | 0.0241 | 1.90 |

| T (K) | Mean U of Li | Mean U of Na | Mean U of P | Mean U of Cu | Mean U of In |
| --- | --- | --- | --- | --- | --- |
| 0 | 0.0089 | 0.0050 | 0.0027 | 0.0026 | 0.0018 |
| 100 | 0.0105 | 0.0073 | 0.0040 | 0.0051 | 0.0046 |
| 200 | 0.0147 | 0.0122 | 0.0064 | 0.0093 | 0.0088 |
| 300 | 0.0198 | 0.0176 | 0.0090 | 0.0136 | 0.0130 |
| 400 | 0.0254 | 0.0231 | 0.0118 | 0.0181 | 0.0173 |
| 600 | 0.0369 | 0.0343 | 0.0175 | 0.0270 | 0.0259 |
| 900 | 0.0545 | 0.0512 | 0.0260 | 0.0404 | 0.0388 |

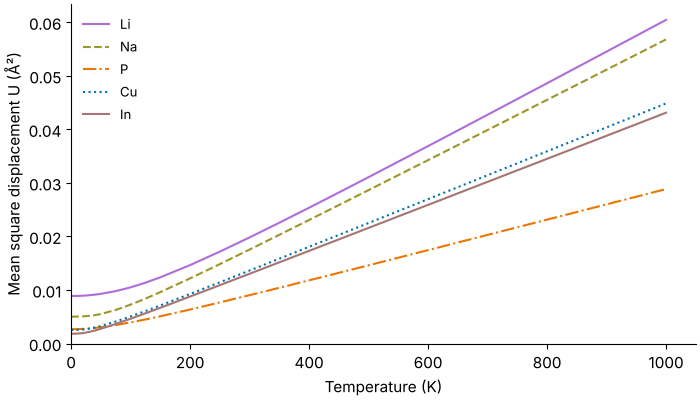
The harmonic mean square displacement along one direction in S4, averaged over directions and over each element's atoms. What remains at 0 K is zero-point motion.

### The strongest X-ray line, worked through

For 0 0 1, d = 15.2119 Å, so 2θ = 5.81° and sin θ/λ = 0.0329 per Å. Each element's sum is over its atoms in the calculated cell of 48, and holds their phases and thermal factors.

| Element | f (electrons) | Sum, real part | Imaginary part |
| --- | --- | --- | --- |
| Li | 2.86 | 0.903 | 0.407 |
| Na | 10.80 | −1.679 | 3.785 |
| P | 14.76 | −0.390 | 2.762 |
| Cu | 28.75 | 4.733 | −0.416 |
| In | 48.54 | −0.347 | −4.429 |

Adding f times each sum gives |F| = 174.3 electrons. The line's strength is |F|² times the number of equivalent reflections, 2, times the Lorentz and polarisation factor (1 + cos²2θ)/(sin²θ·cos θ) = 777.0. Neutrons have the same form without the factor 1 + cos²2θ.

### Lines

From 2θ = 3.1° to 70°, 479 distinct reflections reach 1% of the strongest for X-rays or for neutrons. These are the 150 strongest. Reflections that overlap are listed apart.

| h k l | d (Å) | 2θ (°) | Equivalents | X-ray F (electrons) | X-ray strength (strongest = 100) | Neutron F (fm) | Neutron strength (strongest = 100) |
| --- | --- | --- | --- | --- | --- | --- | --- |
| 0 0 1 | 15.2119 | 5.81 | 2 | 174.3 | 100.0 | 26.0 | 100.0 |
| 0 1 0 | 14.4980 | 6.09 | 2 | 74.9 | 16.8 | 15.5 | 32.5 |
| 0 1 −1 | 10.5145 | 8.40 | 2 | 105.9 | 17.6 | 17.3 | 21.1 |
| 0 1 1 | 10.4755 | 8.43 | 2 | 102.3 | 16.3 | 17.2 | 20.7 |
| 0 0 2 | 7.6060 | 11.63 | 2 | 18.9 | 0.3 | 27.6 | 28.4 |
| 0 2 0 | 7.2490 | 12.20 | 2 | 69.9 | 3.6 | 11.8 | 4.7 |
| 0 1 −2 | 6.7457 | 13.11 | 2 | 84.4 | 4.5 | 21.4 | 13.4 |
| 0 1 2 | 6.7251 | 13.15 | 2 | 178.9 | 20.3 | 30.9 | 27.7 |
| 0 2 −1 | 6.5534 | 13.50 | 2 | 66.2 | 2.6 | 33.0 | 30.0 |
| 0 2 1 | 6.5346 | 13.54 | 2 | 118.6 | 8.4 | 27.8 | 21.2 |
| 0 2 −2 | 5.2572 | 16.85 | 2 | 91.7 | 3.2 | 26.9 | 12.9 |
| 0 2 2 | 5.2378 | 16.91 | 2 | 109.9 | 4.6 | 20.2 | 7.2 |
| 0 0 3 | 5.0706 | 17.48 | 2 | 169.8 | 10.2 | 16.3 | 4.4 |
| 0 1 3 | 4.7808 | 18.54 | 2 | 48.2 | 0.7 | 27.9 | 11.5 |
| 0 2 −3 | 4.1623 | 21.33 | 2 | 209.7 | 10.3 | 59.2 | 39.5 |
| 0 2 3 | 4.1478 | 21.41 | 2 | 168.0 | 6.6 | 57.0 | 36.4 |
| 0 3 2 | 4.0721 | 21.81 | 2 | 165.9 | 6.2 | 27.4 | 8.1 |
| 1 0 0 | 4.0680 | 21.83 | 2 | 198.5 | 8.8 | 15.5 | 2.6 |
| −1 1 1 | 3.8002 | 23.39 | 2 | 64.0 | 0.8 | 23.6 | 5.3 |
| 1 1 1 | 3.7840 | 23.49 | 2 | 70.8 | 1.0 | 25.0 | 5.8 |
| 0 1 −4 | 3.6819 | 24.15 | 2 | 117.7 | 2.5 | 29.8 | 7.9 |
| 0 1 4 | 3.6752 | 24.20 | 2 | 191.7 | 6.6 | 16.8 | 2.5 |
| 0 4 0 | 3.6245 | 24.54 | 2 | 90.4 | 1.4 | 33.0 | 9.4 |
| 1 −2 0 | 3.5598 | 24.99 | 2 | 223.4 | 8.4 | 33.2 | 9.2 |
| 1 2 0 | 3.5355 | 25.17 | 2 | 255.2 | 10.8 | 42.2 | 14.6 |
| 0 4 −1 | 3.5288 | 25.22 | 2 | 120.0 | 2.4 | 33.8 | 9.3 |
| 0 4 1 | 3.5229 | 25.26 | 2 | 38.5 | 0.2 | 49.4 | 19.8 |
| 0 3 −3 | 3.5048 | 25.39 | 2 | 185.4 | 5.6 | 41.2 | 13.7 |
| −1 1 2 | 3.4875 | 25.52 | 2 | 31.6 | 0.2 | 23.2 | 4.3 |
| 1 1 −2 | 3.4788 | 25.59 | 2 | 82.1 | 1.1 | 25.7 | 5.2 |
| 1 1 2 | 3.4740 | 25.62 | 2 | 42.0 | 0.3 | 30.4 | 7.3 |
| 1 −2 1 | 3.4671 | 25.67 | 2 | 198.6 | 6.3 | 31.9 | 8.0 |
| 1 2 −1 | 3.4455 | 25.84 | 2 | 170.2 | 4.6 | 23.1 | 4.2 |
| 0 2 −4 | 3.3728 | 26.40 | 2 | 221.1 | 7.3 | 16.4 | 2.0 |
| 0 2 4 | 3.3625 | 26.49 | 2 | 72.1 | 0.8 | 37.0 | 10.2 |
| 0 4 2 | 3.2673 | 27.27 | 2 | 173.5 | 4.2 | 36.1 | 9.2 |
| 1 −3 0 | 3.1246 | 28.54 | 2 | 92.2 | 1.1 | 26.0 | 4.4 |
| 1 1 3 | 3.0931 | 28.84 | 2 | 82.6 | 0.8 | 34.4 | 7.5 |
| 1 −3 1 | 3.0618 | 29.14 | 2 | 110.9 | 1.5 | 47.3 | 13.9 |
| −1 3 1 | 3.0596 | 29.16 | 2 | 170.2 | 3.5 | 27.5 | 4.7 |
| 1 3 −1 | 3.0392 | 29.36 | 2 | 100.3 | 1.2 | 46.5 | 13.2 |
| 1 3 1 | 3.0357 | 29.40 | 2 | 153.7 | 2.8 | 26.6 | 4.3 |
| 0 4 −3 | 2.9539 | 30.23 | 2 | 145.4 | 2.4 | 48.2 | 13.4 |
| 0 4 3 | 2.9435 | 30.34 | 2 | 21.7 | 0.1 | 29.6 | 5.0 |
| 1 −3 2 | 2.8921 | 30.89 | 2 | 155.0 | 2.6 | 47.3 | 12.4 |
| 1 3 −2 | 2.8736 | 31.10 | 2 | 166.5 | 2.9 | 44.7 | 11.0 |
| 0 2 5 | 2.8016 | 31.92 | 2 | 239.2 | 5.7 | 47.3 | 11.7 |
| 1 0 −4 | 2.7791 | 32.18 | 2 | 46.5 | 0.2 | 39.3 | 7.9 |
| 1 0 4 | 2.7771 | 32.21 | 2 | 69.9 | 0.5 | 48.2 | 11.9 |
| −1 1 4 | 2.7308 | 32.77 | 2 | 172.8 | 2.8 | 39.9 | 7.9 |
| 1 1 4 | 2.7233 | 32.86 | 2 | 205.1 | 4.0 | 43.0 | 9.1 |
| 1 −4 0 | 2.7171 | 32.94 | 2 | 314.0 | 9.2 | 64.6 | 20.5 |
| 1 4 0 | 2.6954 | 33.21 | 2 | 277.3 | 7.1 | 55.1 | 14.7 |
| 1 −4 1 | 2.6758 | 33.46 | 2 | 183.1 | 3.0 | 50.3 | 12.1 |
| −1 4 1 | 2.6737 | 33.49 | 2 | 282.0 | 7.2 | 44.9 | 9.6 |
| 1 4 −1 | 2.6556 | 33.72 | 2 | 153.6 | 2.1 | 38.2 | 6.9 |
| 1 4 1 | 2.6526 | 33.76 | 2 | 308.6 | 8.5 | 49.4 | 11.5 |
| 0 4 4 | 2.6189 | 34.21 | 2 | 166.6 | 2.4 | 36.1 | 6.0 |
| −1 2 4 | 2.5974 | 34.50 | 2 | 140.0 | 1.7 | 34.4 | 5.4 |
| 0 0 6 | 2.5353 | 35.38 | 2 | 222.3 | 4.0 | 38.1 | 6.3 |
| 1 0 −5 | 2.4373 | 36.85 | 2 | 332.5 | 8.1 | 84.5 | 28.6 |
| 1 0 5 | 2.4355 | 36.88 | 2 | 286.8 | 6.0 | 66.7 | 17.8 |
| 1 −3 4 | 2.4164 | 37.18 | 2 | 134.8 | 1.3 | 35.6 | 5.0 |
| 0 6 0 | 2.4163 | 37.18 | 2 | 293.7 | 6.2 | 51.6 | 10.5 |
| 1 1 −5 | 2.4028 | 37.40 | 2 | 167.0 | 2.0 | 36.2 | 5.1 |
| 1 3 4 | 2.3993 | 37.45 | 2 | 171.5 | 2.1 | 42.1 | 6.9 |
| 0 2 6 | 2.3904 | 37.60 | 2 | 144.7 | 1.5 | 49.6 | 9.5 |
| 1 −5 1 | 2.3429 | 38.39 | 2 | 142.8 | 1.4 | 37.7 | 5.3 |
| 0 4 −5 | 2.3345 | 38.53 | 2 | 227.4 | 3.4 | 49.1 | 8.9 |
| 0 4 5 | 2.3260 | 38.68 | 2 | 272.2 | 4.9 | 57.9 | 12.3 |
| 1 5 −1 | 2.3258 | 38.68 | 2 | 144.5 | 1.4 | 36.8 | 5.0 |
| 0 6 −2 | 2.3054 | 39.04 | 2 | 259.6 | 4.4 | 33.3 | 4.0 |
| 1 2 5 | 2.3033 | 39.08 | 2 | 287.3 | 5.3 | 45.3 | 7.4 |
| 1 −4 4 | 2.2132 | 40.74 | 2 | 265.8 | 4.2 | 68.1 | 15.5 |
| 1 4 −4 | 2.2025 | 40.94 | 2 | 241.6 | 3.4 | 61.8 | 12.6 |
| 0 6 −3 | 2.1845 | 41.30 | 2 | 180.0 | 1.8 | 55.7 | 10.1 |
| 1 −3 5 | 2.1818 | 41.35 | 2 | 159.0 | 1.4 | 36.8 | 4.4 |
| 0 0 7 | 2.1731 | 41.52 | 2 | 147.5 | 1.2 | 42.5 | 5.8 |
| 1 −5 3 | 2.1494 | 42.00 | 2 | 245.6 | 3.3 | 61.0 | 11.8 |
| 0 1 7 | 2.1480 | 42.03 | 2 | 140.5 | 1.1 | 47.7 | 7.2 |
| −1 5 3 | 2.1451 | 42.09 | 2 | 205.9 | 2.3 | 49.9 | 7.8 |
| 1 5 −3 | 2.1366 | 42.26 | 2 | 236.5 | 3.0 | 62.3 | 12.2 |
| 1 5 3 | 2.1310 | 42.38 | 2 | 227.6 | 2.8 | 54.6 | 9.3 |
| −1 1 6 | 2.1294 | 42.42 | 2 | 183.8 | 1.8 | 49.1 | 7.5 |
| 1 1 6 | 2.1254 | 42.50 | 2 | 165.1 | 1.5 | 45.3 | 6.4 |
| 0 5 −5 | 2.1029 | 42.98 | 2 | 247.0 | 3.2 | 54.8 | 9.1 |
| 0 2 −7 | 2.0837 | 43.39 | 2 | 219.0 | 2.4 | 42.4 | 5.4 |
| 0 4 −6 | 2.0811 | 43.45 | 2 | 203.1 | 2.1 | 73.0 | 15.9 |
| 0 4 6 | 2.0739 | 43.61 | 2 | 181.4 | 1.7 | 44.0 | 5.7 |
| 1 6 0 | 2.0702 | 43.69 | 2 | 149.9 | 1.1 | 39.1 | 4.5 |
| 1 −6 1 | 2.0663 | 43.77 | 2 | 194.7 | 1.9 | 59.8 | 10.5 |
| 1 2 6 | 2.0579 | 43.96 | 2 | 138.2 | 0.9 | 38.3 | 4.3 |
| 1 6 −1 | 2.0523 | 44.09 | 2 | 245.1 | 3.0 | 76.5 | 17.0 |
| 0 6 4 | 2.0361 | 44.46 | 2 | 279.3 | 3.8 | 79.2 | 18.0 |
| 2 0 0 | 2.0340 | 44.51 | 2 | 700.2 | 23.6 | 172.5 | 85.1 |
| 1 −4 5 | 2.0288 | 44.63 | 2 | 170.1 | 1.4 | 50.9 | 7.4 |
| −1 4 5 | 2.0242 | 44.73 | 2 | 214.6 | 2.2 | 49.6 | 7.0 |
| 1 4 −5 | 2.0208 | 44.81 | 2 | 174.9 | 1.5 | 52.1 | 7.7 |
| 1 4 5 | 2.0143 | 44.97 | 2 | 264.6 | 3.3 | 66.7 | 12.5 |
| −1 6 2 | 2.0092 | 45.09 | 2 | 154.3 | 1.1 | 51.6 | 7.4 |
| −1 5 4 | 2.0092 | 45.09 | 2 | 237.9 | 2.6 | 57.6 | 9.3 |
| 1 5 4 | 1.9974 | 45.37 | 2 | 230.1 | 2.4 | 58.2 | 9.4 |
| 1 6 2 | 1.9957 | 45.41 | 2 | 181.1 | 1.5 | 57.6 | 9.2 |
| −1 3 6 | 1.9670 | 46.11 | 2 | 180.2 | 1.4 | 48.2 | 6.2 |
| 1 −6 3 | 1.9302 | 47.04 | 2 | 186.7 | 1.5 | 44.4 | 5.1 |
| 1 6 −3 | 1.9190 | 47.33 | 2 | 239.3 | 2.4 | 61.3 | 9.7 |
| 1 0 −7 | 1.9174 | 47.38 | 2 | 121.5 | 0.6 | 44.4 | 5.1 |
| 0 7 3 | 1.9149 | 47.44 | 2 | 189.0 | 1.5 | 43.0 | 4.7 |
| 0 5 −6 | 1.9121 | 47.51 | 2 | 258.0 | 2.8 | 57.4 | 8.4 |
| 0 5 6 | 1.9051 | 47.70 | 2 | 147.3 | 0.9 | 49.7 | 6.3 |
| 1 −1 7 | 1.9014 | 47.80 | 2 | 189.0 | 1.5 | 44.6 | 5.0 |
| −1 1 7 | 1.9009 | 47.81 | 2 | 266.9 | 2.9 | 74.0 | 13.8 |
| 1 1 7 | 1.8979 | 47.89 | 2 | 254.5 | 2.6 | 68.3 | 11.8 |
| 0 4 −7 | 1.8669 | 48.74 | 2 | 160.2 | 1.0 | 57.7 | 8.1 |
| 1 −2 7 | 1.8558 | 49.05 | 2 | 214.4 | 1.8 | 46.6 | 5.3 |
| 1 −4 6 | 1.8558 | 49.05 | 2 | 71.9 | 0.2 | 47.8 | 5.5 |
| 1 4 −6 | 1.8498 | 49.22 | 2 | 51.7 | 0.1 | 43.2 | 4.5 |
| 2 −2 3 | 1.8304 | 49.78 | 2 | 137.4 | 0.7 | 52.7 | 6.5 |
| 2 2 −3 | 1.8246 | 49.94 | 2 | 177.1 | 1.2 | 62.2 | 9.1 |
| 2 2 3 | 1.8225 | 50.01 | 2 | 136.2 | 0.7 | 65.3 | 10.0 |
| 0 7 4 | 1.8161 | 50.19 | 2 | 218.2 | 1.7 | 62.0 | 9.0 |
| −2 4 1 | 1.7676 | 51.67 | 2 | 25.7 | 0.0 | 61.5 | 8.4 |
| −2 4 2 | 1.7326 | 52.79 | 2 | 166.8 | 0.9 | 47.6 | 4.9 |
| 0 8 3 | 1.7045 | 53.73 | 2 | 147.1 | 0.7 | 50.6 | 5.3 |
| −1 2 8 | 1.6764 | 54.71 | 2 | 113.5 | 0.4 | 52.7 | 5.6 |
| 1 2 8 | 1.6729 | 54.83 | 2 | 124.2 | 0.5 | 59.2 | 7.1 |
| 2 4 −3 | 1.6705 | 54.92 | 2 | 119.2 | 0.4 | 50.3 | 5.1 |
| 1 8 0 | 1.6505 | 55.64 | 2 | 153.5 | 0.7 | 51.0 | 5.1 |
| 1 8 −2 | 1.6142 | 57.01 | 2 | 152.0 | 0.6 | 49.3 | 4.6 |
| −2 4 5 | 1.5355 | 60.22 | 2 | 222.0 | 1.2 | 59.5 | 6.2 |
| 0 4 −9 | 1.5340 | 60.28 | 2 | 102.5 | 0.3 | 56.7 | 5.6 |
| 2 4 5 | 1.5268 | 60.60 | 2 | 210.8 | 1.1 | 53.0 | 4.9 |
| 2 −6 3 | 1.4938 | 62.08 | 2 | 139.2 | 0.4 | 52.9 | 4.7 |
| 1 −9 2 | 1.4743 | 63.00 | 2 | 162.8 | 0.6 | 72.6 | 8.6 |
| 1 9 −2 | 1.4667 | 63.36 | 2 | 139.7 | 0.4 | 61.5 | 6.1 |
| 2 5 −5 | 1.4581 | 63.78 | 2 | 205.1 | 0.9 | 52.0 | 4.3 |
| 2 −4 6 | 1.4576 | 63.81 | 2 | 161.1 | 0.6 | 69.9 | 7.8 |
| 2 4 −6 | 1.4517 | 64.09 | 2 | 133.8 | 0.4 | 56.8 | 5.1 |
| −2 6 4 | 1.4442 | 64.47 | 2 | 220.1 | 1.0 | 74.6 | 8.8 |
| 2 6 4 | 1.4338 | 64.99 | 2 | 190.7 | 0.7 | 60.9 | 5.8 |
| 1 −1 10 | 1.4185 | 65.78 | 2 | 117.6 | 0.3 | 57.3 | 5.0 |
| 1 1 −10 | 1.4184 | 65.78 | 2 | 114.6 | 0.3 | 54.0 | 4.5 |
| 2 5 −6 | 1.3899 | 67.31 | 2 | 218.5 | 0.9 | 59.3 | 5.2 |
| −1 5 9 | 1.3745 | 68.17 | 2 | 172.2 | 0.5 | 55.5 | 4.5 |
| 1 −10 0 | 1.3692 | 68.47 | 2 | 109.6 | 0.2 | 64.3 | 6.0 |
| 1 −10 1 | 1.3640 | 68.77 | 2 | 277.9 | 1.4 | 67.1 | 6.5 |
| 1 10 0 | 1.3622 | 68.87 | 2 | 83.3 | 0.1 | 57.7 | 4.8 |
| 1 10 −1 | 1.3572 | 69.16 | 2 | 255.7 | 1.2 | 56.0 | 4.5 |
| 2 7 4 | 1.3497 | 69.60 | 2 | 194.7 | 0.7 | 61.5 | 5.4 |
| 1 −10 2 | 1.3483 | 69.69 | 2 | 177.9 | 0.6 | 65.3 | 6.0 |

## Limits

As a test, six supercells were drawn from the harmonic phonons' own distribution of displacements, with zero-point motion. This is the rms force that the harmonic constants miss in them, as a share of the whole, at the first of 100, 300 and 600 K where it passes 40%. The test's supercell is smaller than the phonons', and has harmonic constants of its own. A large share need not shift an element's mean frequency much.

| T (K) | All atoms of S4 | Li | Na | P | Cu | In |
| --- | --- | --- | --- | --- | --- | --- |
| 600 | 42% | 54% | 39% | 41% | 43% | 36% |

Texture, absorption, anomalous scattering and diffuse scattering are left out. Neutrons are strongly absorbed by natural In, and that absorption is left out. In S4 42% of the rms force at 600 K isn't harmonic, so its values at that temperature and above are rough. No separate long-range electric term is added to the phonons, so the splitting of longitudinal from transverse optical modes is missing at Γ and rough near it.


DFT did not finish relaxing S4, so its peaks' angles, and their shifts in the learned potential's cell, are for a cell that isn't
  at DFT's minimum.